# Bound pairs of defects: Ba5VSe4N2, polymorph S1

The nominal charges in Ba5VSe4N2 are Ba +2, V +4, Se -2 and N -3.

Defects of opposite charge attract, and two antisites that undo each other can sit side by side. So the cheapest neutral exchanges or pairs of vacancies were put in one cell and relaxed, the first on its chosen site and the second on the nearest site of its kind. A vacancy near its own interstitial wasn't tried. Such a pair may heal, but where it doesn't it can be much cheaper than the two apart. Such a cell is neutral, but its dipole still meets its images. That is taken away as for two point charges, of the size that the two have when apart, in the static permittivity, and half of it joins the error bar, taken at their nominal charges if those are larger.

The supercell of 96 atoms, the settings of VASP's r²SCAN+rVV10+U, the formation energy and the crystal's chemical potentials are those of the native point defects. There the perfect cell's energy was −1921.0427 eV, and the band edges gave E_v = 2.756 eV and a gap of 0.76 eV.

## The N-on-Se antisite with the Se-on-N antisite

The two sites are 3.35 Å apart in the perfect crystal. VASP printed this energy after each step of the relaxation, in eV, and then these last iterations.

```
   1 F= -.19097294E+04 E0= -.19097294E+04  d E =-.503710E-12  mag=     8.0007
   1 F= -.19142034E+04 E0= -.19142034E+04  d E =-.191420E+04  mag=     8.0037
   2 F= -.19166602E+04 E0= -.19166602E+04  d E =-.191666E+04  mag=     7.9983
   3 F= -.19177748E+04 E0= -.19177748E+04  d E =-.191777E+04  mag=     7.9989
   4 F= -.19180342E+04 E0= -.19180342E+04  d E =-.191803E+04  mag=     7.9997
   5 F= -.19185570E+04 E0= -.19185570E+04  d E =-.191856E+04  mag=     7.9988
   6 F= -.19187615E+04 E0= -.19187615E+04  d E =-.191876E+04  mag=     8.0022
   7 F= -.19189341E+04 E0= -.19189341E+04  d E =-.191893E+04  mag=     7.9998
   8 F= -.19190136E+04 E0= -.19190136E+04  d E =-.191901E+04  mag=     7.9982
   9 F= -.19190590E+04 E0= -.19190590E+04  d E =-.191906E+04  mag=     7.9980
  10 F= -.19190955E+04 E0= -.19190955E+04  d E =-.191910E+04  mag=     7.9996
  11 F= -.19191237E+04 E0= -.19191237E+04  d E =-.191912E+04  mag=     7.9988
  12 F= -.19191421E+04 E0= -.19191421E+04  d E =-.191914E+04  mag=     7.9996
  13 F= -.19191577E+04 E0= -.19191577E+04  d E =-.191916E+04  mag=     8.0001
  14 F= -.19191682E+04 E0= -.19191682E+04  d E =-.191917E+04  mag=     7.9998
  15 F= -.19191751E+04 E0= -.19191751E+04  d E =-.191918E+04  mag=     8.0001
  16 F= -.19191820E+04 E0= -.19191820E+04  d E =-.191918E+04  mag=     8.0001
  17 F= -.19191871E+04 E0= -.19191871E+04  d E =-.191919E+04  mag=     8.0005
  18 F= -.19191913E+04 E0= -.19191913E+04  d E =-.191919E+04  mag=     8.0003
  19 F= -.19191934E+04 E0= -.19191934E+04  d E =-.191919E+04  mag=     7.9993
  20 F= -.19191959E+04 E0= -.19191959E+04  d E =-.191920E+04  mag=     7.9989
  21 F= -.19191980E+04 E0= -.19191980E+04  d E =-.191920E+04  mag=     7.9999
  22 F= -.19192000E+04 E0= -.19192000E+04  d E =-.191920E+04  mag=     7.9996
   1 F= -.19192013E+04 E0= -.19192013E+04  d E =-.470144E-29  mag=     8.0000

       N       E                     dE             d eps       ncg     rms          rms(c)
...
DAV:   5    -0.191920470337E+04    0.13112E-02   -0.37893E-02  2064   0.376E-01    0.530E-01
DAV:   6    -0.191920203671E+04    0.26667E-02   -0.24026E-02  2112   0.225E-01    0.295E-01
DAV:   7    -0.191920190681E+04    0.12990E-03   -0.37051E-03  1632   0.125E-01    0.225E-01
DAV:   8    -0.191920167612E+04    0.23069E-03   -0.51003E-04  1016   0.528E-02    0.173E-01
DAV:   9    -0.191920131155E+04    0.36457E-03   -0.14541E-03  1448   0.845E-02    0.718E-02
DAV:  10    -0.191920127568E+04    0.35878E-04   -0.70726E-04  1160   0.553E-02
   1 F= -.19192013E+04 E0= -.19192013E+04  d E =-.470144E-29  mag=     8.0000

  free  energy   TOTEN  =     -1919.20127568 eV
  energy  without entropy=    -1919.20127568  energy(sigma->0) =    -1919.20127568
```

With the other k-point the same atoms gave this.

```
   1 F= -.19193581E+04 E0= -.19193581E+04  d E =-.432699E-29  mag=     8.0000
```

Among the native defects, the two relaxed states gave these values.

| State | E_defect − E_perfect (eV) | Far atoms' constant (V) | E_corr (eV) | E_f against the pure elements, at E_F = 0 (eV) |
|---|---|---|---|---|
| N-on-Se antisite at 0 | 7.282 | 0.000 | 0.000 | 2.04 |
| Se-on-N antisite at 0 | −6.205 | 0.000 | 0.000 | −0.97 |

The pair's cell lies −1919.2013 − (−1921.0427) = 1.841 eV from the perfect one, and its largest force ended at 0.126 eV/Å. The relaxation and the second sampling of k took 161 min of wall time on 16 CPU cores. Far apart the two are cheapest at charges 0 and 0, where they cost (7.282) + (0.000) + (−6.205) + (0.000) = 1.076 eV, counting each one's difference and its correction. Their binding energy is 1.076 − (1.841) = −0.77 ± 0.02 eV, where a positive value means that they attract. The error bar covers the k-points, the corrections and the three relaxations, and leaves out strain between images and the functional. An exchange adds and removes nothing, so the pair costs 1.84 eV under any conditions.

## The Ba vacancy with the Se vacancy

The two sites are 3.15 Å apart in the perfect crystal. VASP printed this energy after each step of the relaxation, in eV, and then these last iterations.

```
   1 F= -.18724975E+04 E0= -.18724975E+04  d E =-.216089E-15  mag=     5.9964
   1 F= -.18731939E+04 E0= -.18731939E+04  d E =-.187319E+04  mag=     6.0004
   2 F= -.18734268E+04 E0= -.18734268E+04  d E =-.187343E+04  mag=     5.9984
   3 F= -.18735296E+04 E0= -.18735296E+04  d E =-.187353E+04  mag=     5.9998
   4 F= -.18735892E+04 E0= -.18735892E+04  d E =-.187359E+04  mag=     6.0006
   5 F= -.18736202E+04 E0= -.18736202E+04  d E =-.187362E+04  mag=     6.0001
   6 F= -.18736378E+04 E0= -.18736378E+04  d E =-.187364E+04  mag=     6.0010
   7 F= -.18736451E+04 E0= -.18736451E+04  d E =-.187365E+04  mag=     6.0008
   8 F= -.18736498E+04 E0= -.18736498E+04  d E =-.187365E+04  mag=     6.0008
   9 F= -.18736529E+04 E0= -.18736529E+04  d E =-.187365E+04  mag=     5.9996
  10 F= -.18736549E+04 E0= -.18736549E+04  d E =-.187365E+04  mag=     6.0001
  11 F= -.18736573E+04 E0= -.18736573E+04  d E =-.187366E+04  mag=     6.0009
  12 F= -.18736591E+04 E0= -.18736591E+04  d E =-.187366E+04  mag=     5.9995
  13 F= -.18736609E+04 E0= -.18736609E+04  d E =-.187366E+04  mag=     5.9989
  14 F= -.18736621E+04 E0= -.18736621E+04  d E =-.187366E+04  mag=     5.9997
  15 F= -.18736638E+04 E0= -.18736638E+04  d E =-.187366E+04  mag=     6.0004
  16 F= -.18736651E+04 E0= -.18736651E+04  d E =-.187367E+04  mag=     6.0003
  17 F= -.18736660E+04 E0= -.18736660E+04  d E =-.187367E+04  mag=     6.0001
  18 F= -.18736675E+04 E0= -.18736675E+04  d E =-.187367E+04  mag=     5.9996
   1 F= -.18736679E+04 E0= -.18736679E+04  d E =-.296409E-55  mag=     6.0000

       N       E                     dE             d eps       ncg     rms          rms(c)
...
DAV:   6    -0.187366958686E+04    0.17219E-02   -0.12532E-02  2152   0.193E-01    0.392E-01
DAV:   7    -0.187366853600E+04    0.10509E-02   -0.11621E-02  1936   0.199E-01    0.261E-01
DAV:   8    -0.187366832541E+04    0.21059E-03   -0.34882E-03  1432   0.112E-01    0.173E-01
DAV:   9    -0.187366802640E+04    0.29901E-03   -0.14623E-03  1400   0.745E-02    0.127E-01
DAV:  10    -0.187366800311E+04    0.23291E-04   -0.20049E-03  1592   0.775E-02    0.105E-01
DAV:  11    -0.187366790401E+04    0.99102E-04   -0.32884E-04   968   0.455E-02
   1 F= -.18736679E+04 E0= -.18736679E+04  d E =-.296409E-55  mag=     6.0000

  free  energy   TOTEN  =     -1873.66790401 eV
  energy  without entropy=    -1873.66790401  energy(sigma->0) =    -1873.66790401
```

With the other k-point the same atoms gave this.

```
   1 F= -.18737951E+04 E0= -.18737951E+04  d E =-.952519E-16  mag=     5.9998
```

Among the native defects, the two relaxed states gave these values.

| State | E_defect − E_perfect (eV) | Far atoms' constant (V) | E_corr (eV) | E_f against the pure elements, at E_F = 0 (eV) |
|---|---|---|---|---|
| Ba vacancy at 0 | 29.124 | 0.000 | 0.000 | 2.93 |
| Se vacancy at 0 | 18.352 | 0.000 | 0.000 | 4.19 |

The pair's cell lies −1873.6679 − (−1921.0427) = 47.375 eV from the perfect one, and its largest force ended at 0.070 eV/Å. The relaxation and the second sampling of k took 73 min of wall time on 16 CPU cores. Far apart the two are cheapest at charges 0 and 0, where they cost (29.124) + (0.000) + (18.352) + (0.000) = 47.476 eV, counting each one's difference and its correction. Their binding energy is 47.476 − (47.375) = 0.10 ± 0.02 eV, where a positive value means that they attract. The error bar covers the k-points, the corrections and the three relaxations, and leaves out strain between images and the functional. With the removed atoms returned to their reservoirs, the pair costs 2.55 eV when N-rich and 2.55 eV when N-poor.

At the undoped crystal's Fermi level at 600 K a lone defect can take another charge. In their lowest charges there, the two cost 2.42 eV when N-rich and 2.42 eV when N-poor, so against those the neutral pair is bound by −0.13 and −0.13 eV. A charged pair wasn't tried, and could bind more.

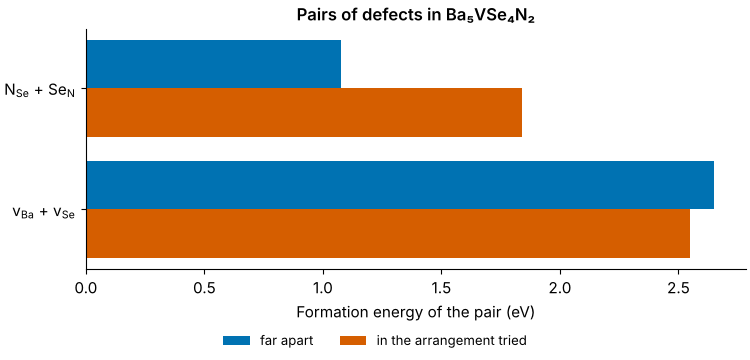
Each neutral pair's formation energy with its two defects far apart, and with the second on the nearest site of its kind to the first one's chosen site, which needn't be the closest pair in the crystal. The difference is their binding energy. A subscript is the site.

One arrangement of each pair was tried: the first defect on its chosen site, and the second on the nearest to that, which needn't be its own best. Another may bind more strongly.
